# Ideal strength: GdTc4Pt12, polymorph F1

GdTc4Pt12 is treated as an alloy, with no charges.

## Ideal strength of GdTc4Pt12, polymorph F1

The ideal strength is the highest stress that a perfect crystal bears before it gives way. A real one fails at its flaws far sooner, but the ideal strength sets the limit, and shows which bonds go first and whether shear or tension is the easier way to fail.

This polymorph has several orderings, and the values are for one of them: F1-1, 34 atoms in Cm, standing for 67% of the weight at 300 K.

The settings and the unstrained structure are those of the elastic constants: VASP with plane waves up to 600 eV and r²SCAN+rVV10 with a Hubbard U of 2.6 eV on Gd's f shell (fitted to HSE06's moment), in a cell of 34 atoms with a 8×4×2 k-mesh. In this calculation the cell at rest has no gap, so every cell's levels are filled by linear tetrahedra, whether or not its distortion opens one. There is no spin–orbit coupling. The spins are in the lowest collinear order that fits this cell. A larger cell may hold a lower one. A load is applied in steps, each to the last one's relaxed cell. One strain is imposed, and the other five and the atoms relax until those stresses match the unstrained cell's, to forces under 10 meV/Å, or 20 after eight points. A relaxation starts from a guess in the open learned potential PET-OMat, where that stays near the start. That guess could break a bond too soon, so where the stress falls by over 3% straight after its highest, the step is done again without it. A load ends once its stress has fallen by about 2% from its highest, or after twelve steps or 1,200 core-hours, or at a step that doesn't settle. So only the first peak is found, which may be a slip or a change of structure rather than a fracture. The first pull is across the most widely spaced planes. The shear slides the most widely spaced planes along their shortest repeat, in one sense only. The cell keeps whatever symmetry the load leaves it, so a weaker way of failing that breaks that symmetry, or needs a larger cell, would be missed. The numbers of k-points and of points in the Fourier grids stay as they were, so along a stretch the k-mesh gets finer and the grids coarser.

For each point the listings have VASP's last cycle, its energy in eV and its stress, and then the largest force. The stress is in kbar, in the order xx, yy, zz, xy, yz, zx, and is positive in compression. In the tables it is multiplied by −0.1 and resolved on the load. It is the true stress, and the strain is the engineering one. Normal stresses first have the finite basis's offset taken off, which is 1.133 GPa, with tension positive, times the unstrained volume over the cell's own. The unstrained cell keeps a stress of -0.051 -0.037 -0.053 0.000 0.002 0.000 GPa, with tension positive and in the order xx, yy, zz, yz, xz, xy. Indices are the conventional cell's, and Cartesian directions refer to the frame that has x along a, y along b and z along c. The unstrained cell's last point was:

```
DAV:  14    -0.152455381921E+04   -0.11652E-06   -0.11568E-06 24180   0.292E-03
   1 F= -.15245538E+04 E0= -.15245538E+04  d E =0.000000E+00  mag=    14.1201
  in kB     -10.82014   -10.95666   -10.79088     0.00000    -0.00000    -0.02482
```

### The pull along [0 0 1]

In Cartesian axes the pull is along (0.00, 0.00, 1.00). Each step adds a strain of 4% to the last cell.

Step 1:

```
point 1
DAV:  28    -0.152419498362E+04   -0.80283E-07   -0.11918E-05 47115   0.133E-02
   1 F= -.15241950E+04 E0= -.15241950E+04  d E =0.000000E+00  mag=    14.1560
  in kB     -11.76949    -9.31955   -65.56977     0.00000    -0.00000     2.67448
  largest force 178.9 meV/Å
point 2
DAV:  15    -0.152421494648E+04   -0.16678E-05   -0.13483E-05 49590   0.179E-02
   1 F= -.15242149E+04 E0= -.15242149E+04  d E =0.000000E+00  mag=    14.1411
  in kB     -10.21174   -10.45938   -55.02600    -0.00000    -0.00000     0.41089
  largest force 30.3 meV/Å
point 3
DAV:  12    -0.152421564881E+04   -0.11340E-05   -0.23532E-06 23790   0.703E-03
   1 F= -.15242156E+04 E0= -.15242156E+04  d E =0.000000E+00  mag=    14.1349
  in kB     -10.59759   -10.77473   -53.81784    -0.00000    -0.00000    -0.04804
  largest force 12.6 meV/Å
point 4
DAV:   6    -0.152421562208E+04    0.76600E-06   -0.10222E-05 44055   0.154E-02
   1 F= -.15242156E+04 E0= -.15242156E+04  d E =0.000000E+00  mag=    14.1351
  in kB     -10.52336   -11.05443   -53.90956    -0.00000    -0.00000     0.08960
  largest force 5.6 meV/Å
point 5
DAV:  19    -0.152400079404E+04   -0.14735E-06   -0.20566E-06 24315   0.751E-03
   1 F= -.15240008E+04 E0= -.15240008E+04  d E =0.000000E+00  mag=    14.1563
  in kB     -13.66714    -8.52001   -46.00014     0.00000     0.00000    -1.57154
  largest force 920.4 meV/Å
point 6
DAV:  19    -0.152421554454E+04    0.16163E-05   -0.39139E-06 27570   0.949E-03
   1 F= -.15242155E+04 E0= -.15242155E+04  d E =0.000000E+00  mag=    14.1343
  in kB     -10.95634   -10.86474   -53.86404     0.00000    -0.00000    -0.08536
  largest force 21.6 meV/Å
point 7
DAV:  10    -0.152421563018E+04   -0.13394E-05   -0.23016E-06 23355   0.766E-03
   1 F= -.15242156E+04 E0= -.15242156E+04  d E =0.000000E+00  mag=    14.1346
  in kB     -10.76818   -10.71796   -53.80187     0.00000    -0.00000    -0.10528
  largest force 8.1 meV/Å
```

The last point's cell, positions and forces are:

```
  volume of cell :      533.41
      direct lattice vectors                 reciprocal lattice vectors
    -0.000000012 -3.853865171  0.000000000     0.062151304 -0.259479758 -0.000400986
     8.045315547  1.926932560  0.066989270     0.124302610 -0.000000000 -0.000801973
     0.111000678 -0.000000000 17.204666015    -0.000483993  0.000000000  0.058126890

 POSITION                                       TOTAL-FORCE (eV/Angst)
 -----------------------------------------------------------------------------------
      7.05590     -1.92693     10.16101        -0.000070      0.000000     -0.002703
      6.69805     -0.00000     11.84366        -0.004453      0.000000      0.004664
      1.06856     -1.92693     10.55014         0.001775     -0.000000      0.001019
      2.34644     -0.00000      4.75602        -0.000097      0.000000     -0.000897
      2.76622     -0.00000     10.96549        -0.001588      0.000000      0.000688
      0.18805     -0.00000      6.05175         0.000173     -0.000000     -0.000161
      5.35868     -0.00000      9.69314         0.001956     -0.000000     -0.000141
      0.66284     -1.92693      4.41595         0.001892     -0.000000     -0.001359
      1.65619     -1.92693      0.03850        -0.001087      0.000000     -0.000815
      5.64847     -0.00000     16.25644         0.002882     -0.000000     -0.000305
      3.91772     -0.00000      7.16989         0.000343     -0.000000      0.000065
      2.93960     -1.92693      2.92455         0.000752     -0.000000     -0.001903
      8.07955     -0.00000     14.56136        -0.000949      0.000000     -0.000785
      4.85263     -0.00000      3.43494        -0.001458      0.000000     -0.000277
      6.37402     -0.00000      5.79049         0.000767     -0.000000     -0.001367
      3.53326     -0.00000      1.08437        -0.003022      0.000000      0.007531
      1.05124     -0.00000      2.37408         0.001698     -0.000000      0.000868
      4.38744     -1.92693      5.29328        -0.000202      0.000000     -0.001648
      1.41509     -0.00000      8.67776         0.001004     -0.000000     -0.000142
      1.90172     -0.00000     14.97530         0.000929     -0.000000      0.000748
      0.46360     -0.00000     12.40369        -0.001237      0.000000     -0.000005
      5.43158     -1.92693      1.36001        -0.000052      0.000000      0.001926
      7.29690     -0.00000      1.77772        -0.000186      0.000000      0.000707
      3.77177     -1.92693     15.16722        -0.001021      0.000000     -0.002415
      5.80888     -1.92693      7.76834         0.000227     -0.000000      0.000765
      6.24068     -1.92693     13.94292        -0.000049      0.000000     -0.001166
      3.37047     -1.92693      9.14076         0.000082     -0.000000     -0.000256
      7.64733     -0.00000      8.24022         0.000364     -0.000000      0.001504
      4.32475     -0.00000     13.37467         0.000254     -0.000000     -0.001362
      2.00219     -1.92693      6.66078         0.000822     -0.000000     -0.000742
      6.80478     -1.92693      3.83319        -0.000690      0.000000     -0.000897
      4.78777     -1.92693     11.49666         0.000129     -0.000000     -0.000530
      2.38950     -1.92693     12.83897         0.000443     -0.000000     -0.001157
      7.73460     -1.92693     16.76246        -0.000332      0.000000      0.000547
 -----------------------------------------------------------------------------------
    total drift:                               -0.005880      0.000258     -0.001036
```

Step 2:

```
point 1
DAV:  29    -0.152336234606E+04   -0.31359E-07   -0.22369E-06 23790   0.840E-03
   1 F= -.15233623E+04 E0= -.15233623E+04  d E =0.000000E+00  mag=    14.0995
  in kB      -9.74840    -7.74088   -94.62507     0.00000    -0.00000     1.32525
  largest force 257.3 meV/Å
point 2
DAV:  17    -0.152337987925E+04    0.16864E-05   -0.42572E-06 28320   0.140E-02
   1 F= -.15233799E+04 E0= -.15233799E+04  d E =0.000000E+00  mag=    14.1147
  in kB     -11.02675   -10.33749   -99.97952     0.00000    -0.00000     0.61158
  largest force 42.5 meV/Å
point 3
DAV:  15    -0.152338238274E+04   -0.92600E-06   -0.21027E-06 23400   0.801E-03
   1 F= -.15233824E+04 E0= -.15233824E+04  d E =0.000000E+00  mag=    14.1105
  in kB     -10.46712   -10.85860   -97.41138     0.00000    -0.00000     0.10373
  largest force 16.3 meV/Å
point 4
DAV:  11    -0.152338260042E+04   -0.13867E-05   -0.26732E-06 23280   0.903E-03
   1 F= -.15233826E+04 E0= -.15233826E+04  d E =0.000000E+00  mag=    14.1114
  in kB     -10.41197   -10.53631   -97.33329     0.00000    -0.00000     0.10292
  largest force 8.2 meV/Å
```

The last point's cell, positions and forces are:

```
  volume of cell :      542.65
      direct lattice vectors                 reciprocal lattice vectors
     0.000000000 -3.806566893  0.000000000     0.062761755 -0.262703908 -0.000967359
     7.968859145  1.903283447  0.144291446     0.125523509  0.000000000 -0.001934718
     0.275805452  0.000000000 17.894118369    -0.001012174  0.000000000  0.055899885

 POSITION                                       TOTAL-FORCE (eV/Angst)
 -----------------------------------------------------------------------------------
      7.05054     -1.90328     10.60281        -0.006004      0.000000      0.003310
      6.66178      0.00000     12.30457        -0.002433     -0.000000     -0.003965
      1.11017     -1.90328     10.94887        -0.004172      0.000000     -0.000670
      2.44362     -0.00000      5.02809         0.006125      0.000000      0.000800
      2.79274      0.00000     11.38355        -0.004877      0.000000     -0.000668
      0.26889      0.00000      6.31579         0.003000      0.000000      0.001232
      5.37224     -0.00000     10.10672        -0.004195      0.000000      0.000991
      0.76457     -1.90328      4.67860         0.003993      0.000000      0.002409
      1.78079     -1.90328      0.06097        -0.008187     -0.000000      0.000147
      5.62798      0.00000     16.94930         0.004890      0.000000      0.000985
      3.96577      0.00000      7.51289         0.000345      0.000000     -0.000122
      3.03651     -1.90328      3.18555         0.002162      0.000000      0.001950
      8.03869      0.00000     15.20621        -0.004292     -0.000000      0.000849
      4.95270      0.00000      3.68399         0.001580      0.000000      0.001932
      6.40519      0.00000      6.14317         0.001677     -0.000000     -0.000329
      3.58853      0.00000      1.33949         0.003700     -0.000000     -0.004486
      1.15794      0.00000      2.59670         0.002637      0.000000      0.000773
      4.45107     -1.90328      5.58570         0.000786      0.000000      0.000921
      1.48658      0.00000      9.03999        -0.000658      0.000000      0.000442
      1.94465     -0.00000     15.54826        -0.000786      0.000000      0.001123
      0.48702     -0.00000     12.82129        -0.002432     -0.000000     -0.002124
      5.49307     -1.90328      1.50795         0.005458      0.000000      0.001354
      7.36983     -0.00000      1.92025         0.005136      0.000000      0.003463
      3.80361     -1.90328     15.63063         0.004740      0.000000      0.001169
      5.83408     -1.90328      8.15679        -0.000123      0.000000      0.000152
      6.23233     -1.90328     14.45601        -0.003929     -0.000000     -0.007124
      3.40386     -1.90328      9.51621        -0.001708      0.000000      0.000932
      7.65692      0.00000      8.65232         0.000493     -0.000000     -0.000782
      4.32580      0.00000     13.83117        -0.000607     -0.000000     -0.003878
      2.06271     -1.90328      6.96657         0.002341     -0.000000     -0.000032
      6.85712     -1.90328      4.11283         0.002750      0.000000      0.001136
      4.76317     -1.90328     11.92252        -0.002044      0.000000      0.000248
      2.37521     -1.90328     13.30259        -0.001333     -0.000000     -0.002151
      7.82458     -1.90328     17.50110        -0.004033      0.000000      0.000014
 -----------------------------------------------------------------------------------
    total drift:                               -0.003965     -0.000881     -0.001193
```

Step 3:

```
point 1
DAV:  27    -0.152182630203E+04    0.94512E-06   -0.15117E-05 50175   0.170E-02
   1 F= -.15218263E+04 E0= -.15218263E+04  d E =0.000000E+00  mag=    14.0484
  in kB      -6.95138    -4.49320  -141.51255     0.00000    -0.00000     0.12962
  largest force 390.7 meV/Å
point 2
DAV:  18    -0.152186219994E+04   -0.60217E-06   -0.92560E-07 23400   0.527E-03
   1 F= -.15218622E+04 E0= -.15218622E+04  d E =0.000000E+00  mag=    14.0491
  in kB      -8.85243    -9.60817  -145.94114    -0.00000    -0.00000     0.69993
  largest force 256.1 meV/Å
point 3
DAV:  15    -0.152187916644E+04   -0.31432E-08   -0.29406E-06 26145   0.930E-03
   1 F= -.15218792E+04 E0= -.15218792E+04  d E =0.000000E+00  mag=    14.0537
  in kB      -9.15021    -9.79115  -145.99340    -0.00000    -0.00000     0.82036
  largest force 136.8 meV/Å
point 4
DAV:  15    -0.152189249038E+04    0.45706E-06   -0.68492E-06 35100   0.141E-02
   1 F= -.15218925E+04 E0= -.15218925E+04  d E =0.000000E+00  mag=    14.0532
  in kB      -9.81976    -9.42987  -144.49196     0.00000    -0.00000     0.49155
  largest force 56.1 meV/Å
point 5
DAV:  15    -0.152189612492E+04   -0.97828E-06   -0.22622E-06 24450   0.822E-03
   1 F= -.15218961E+04 E0= -.15218961E+04  d E =0.000000E+00  mag=    14.0515
  in kB     -10.21984    -9.71240  -143.93281     0.00000    -0.00000     0.26147
  largest force 35.8 meV/Å
point 6
DAV:  13    -0.152189716525E+04   -0.49887E-06   -0.21064E-06 24285   0.857E-03
   1 F= -.15218972E+04 E0= -.15218972E+04  d E =0.000000E+00  mag=    14.0509
  in kB     -10.22194   -10.02674  -143.45501     0.00000    -0.00000     0.13390
  largest force 21.7 meV/Å
point 7
DAV:  27    -0.152189716087E+04   -0.11285E-06   -0.10965E-05 42735   0.155E-02
   1 F= -.15218972E+04 E0= -.15218972E+04  d E =0.000000E+00  mag=    14.0549
  in kB     -10.19696   -10.04534  -143.42184     0.00000    -0.00000     0.09988
  largest force 22.8 meV/Å
point 8
DAV:  14    -0.152189636756E+04   -0.16741E-05   -0.35189E-06 26910   0.118E-02
   1 F= -.15218964E+04 E0= -.15218964E+04  d E =0.000000E+00  mag=    14.0549
  in kB      -9.52878   -11.71053  -143.27888     0.00000    -0.00000    -0.04601
  largest force 41.8 meV/Å
point 9
DAV:  13    -0.152189745033E+04    0.60252E-06   -0.32708E-06 24450   0.117E-02
   1 F= -.15218975E+04 E0= -.15218975E+04  d E =0.000000E+00  mag=    14.0515
  in kB     -10.47597   -10.51664  -143.84161     0.00000    -0.00000     0.16329
  largest force 15.1 meV/Å
point 10
DAV:  10    -0.152189757158E+04   -0.87914E-06   -0.19144E-06 23910   0.754E-03
   1 F= -.15218976E+04 E0= -.15218976E+04  d E =0.000000E+00  mag=    14.0515
  in kB      -9.98932   -10.62263  -143.66067     0.00000    -0.00000     0.19681
  largest force 13.2 meV/Å
```

The last point's cell, positions and forces are:

```
  volume of cell :      552.45
      direct lattice vectors                 reciprocal lattice vectors
    -0.000000000 -3.758957334 -0.000000000     0.063321382 -0.266031219 -0.001451114
     7.901166192  1.879478667  0.215533267     0.126642764  0.000000000 -0.002902227
     0.426536868  0.000000000 18.612535358    -0.001466524 -0.000000000  0.053760840

 POSITION                                       TOTAL-FORCE (eV/Angst)
 -----------------------------------------------------------------------------------
      7.06729     -1.87948     11.05268         0.000500      0.000000      0.003359
      6.65411     -0.00000     12.77103         0.001319      0.000000      0.002468
      1.17477     -1.87948     11.37030         0.003079      0.000000      0.002621
      2.51518      0.00000      5.28433        -0.000982     -0.000000     -0.003125
      2.84101     -0.00000     11.82269        -0.001057      0.000000      0.002879
      0.32975      0.00000      6.58505        -0.000206     -0.000000     -0.001177
      5.40518      0.00000     10.53811        -0.000089      0.000000      0.001296
      0.83465     -1.87948      4.94515        -0.000058     -0.000000     -0.000888
      1.80915     -1.87948      0.10350        -0.010538      0.000000      0.007267
      5.67140      0.00000     17.64324         0.012414     -0.000000     -0.004586
      4.00455      0.00000      7.86731         0.000019      0.000000      0.000854
      3.09524     -1.87948      3.40927         0.002307      0.000000      0.000382
      8.05489      0.00000     15.84124        -0.004885     -0.000000     -0.004787
      4.99607      0.00000      3.88464         0.000703      0.000000      0.000267
      6.40902      0.00000      6.50070        -0.000165      0.000000      0.000736
      3.59455      0.00000      1.48786         0.001814     -0.000000     -0.000056
      1.21764      0.00000      2.82931         0.004243     -0.000000     -0.002588
      4.48345     -1.87948      5.86059        -0.000027     -0.000000     -0.002232
      1.57244      0.00000      9.42067         0.001793      0.000000      0.001625
      2.02320      0.00000     16.23968        -0.005353      0.000000      0.002612
      0.53942      0.00000     13.23884        -0.003136     -0.000000      0.000126
      5.50925     -1.87948      1.58858        -0.003201      0.000000      0.005773
      7.38286     -0.00000      2.12850         0.005690     -0.000000     -0.001325
      3.87224     -1.87948     16.20575         0.000785     -0.000000     -0.001631
      5.86593     -1.87948      8.55684         0.001565      0.000000      0.001231
      6.26133     -1.87948     14.98084        -0.000277     -0.000000     -0.006537
      3.45985     -1.87948      9.91714         0.000043      0.000000      0.000602
      7.68517     -0.00000      9.07399         0.000301     -0.000000     -0.000307
      4.34879      0.00000     14.34288        -0.001057      0.000000      0.002088
      2.11542     -1.87948      7.26452        -0.000021      0.000000      0.001281
      6.86769     -1.87948      4.41645        -0.000369     -0.000000     -0.003102
      4.76716     -1.87948     12.38741         0.000340     -0.000000     -0.001243
      2.40408     -1.87948     13.80397        -0.001206     -0.000000     -0.001471
      7.88890     -1.87948     18.26518        -0.004286     -0.000000     -0.002413
 -----------------------------------------------------------------------------------
    total drift:                                0.001147      0.000149     -0.004222
```

The table follows the longest of each kind of bond that the unstrained crystal has, which are the contacts within 1.2 times an atom's nearest distance and under 1 Å longer than the sum of the covalent radii. Together, the steps are:

| strain (%) | stress (GPa) | energy (meV/atom) | volume (Å³/atom) | space group | cell's moment (μB) | largest atom's moment (μB) | longest Gd–Pt (Å) | longest Pt–Pt (Å) | longest Pt–Tc (Å) | longest Tc–Tc (Å) |
| --- | --- | --- | --- | --- | --- | --- | --- | --- | --- | --- |
| 0.00 | -0.053 | 0.00 | 15.430 | Cm | 14.12 | 7.02 | 3.027 | 3.292 | 2.914 | 2.902 |
| 4.00 | 4.266 | 9.95 | 15.689 | Cm | 14.13 | 7.04 | 3.249 | 3.831 | 3.051 | 2.888 |
| 8.17 | 8.638 | 34.45 | 15.960 | Cm | 14.11 | 7.04 | 3.510 | 4.253 | 3.212 | 2.878 |
| 12.51 | 13.291 | 78.12 | 16.249 | Cm | 14.05 | 7.06 | 3.764 | 4.497 | 3.375 | 2.868 |

In the relaxed steps the other five stresses stay within 0.026 GPa of the unstrained cell's. The first step's rise in stress over its strain is 108.0 GPa, where the elastic tensor, calculated separately, gives 176.6 for a very small one. The work of a step is the mean of stress times volume at its two ends, times its logarithmic strain, summed over the components. Up to step 3 that comes to 76.7 meV per atom, against a rise in energy of 78.1.

The stress was at its highest in the last relaxed step, and the next step did not finish, so that stress, 13.29 GPa at a strain of 12.5%, is only a lower bound on this path's strength.

### The shear on (0 0 −1) along [0 −1 0]

In Cartesian axes the plane's normal is (0.00, 0.00, -1.00), and the side that it faces slides along (0.00, -1.00, 0.00). Each step adds a strain of 5.3% to the last cell.

Step 1:

```
point 1
DAV:  28    -0.152401814864E+04    0.32372E-06   -0.95948E-06 53895   0.137E-02
   1 F= -.15240181E+04 E0= -.15240181E+04  d E =0.000000E+00  mag=    14.1365
  in kB     -11.38856   -12.00459   -10.67576     0.71606   -59.37989     0.30661
  largest force 72.7 meV/Å
point 2
DAV:  13    -0.152402346978E+04    0.65412E-06   -0.67623E-06 37380   0.124E-02
   1 F= -.15240235E+04 E0= -.15240235E+04  d E =0.000000E+00  mag=    14.1267
  in kB     -10.22726   -10.10567    -9.44311     0.10655   -57.05745     0.36066
  largest force 11.7 meV/Å
point 3
DAV:  13    -0.152402409989E+04    0.13014E-05   -0.49836E-06 38460   0.100E-02
   1 F= -.15240241E+04 E0= -.15240241E+04  d E =0.000000E+00  mag=    14.1208
  in kB     -10.88271   -10.83881   -10.92327    -0.06300   -56.10651     0.01517
  largest force 9.5 meV/Å
```

The last point's cell, positions and forces are:

```
  volume of cell :      527.49
      direct lattice vectors                 reciprocal lattice vectors
     0.008118383 -3.897231269  0.000019150     0.061168680 -0.256464931  0.013581083
     8.096414941  1.931651856  0.011335476     0.123450032  0.000257161  0.000050225
    -0.008636700  0.882753445 16.708799307    -0.000083820  0.000000119  0.059848655

 POSITION                                       TOTAL-FORCE (eV/Angst)
 -----------------------------------------------------------------------------------
      7.06771     -1.46268      9.84000         0.001034     -0.002850     -0.003018
      6.73370      0.49869     11.49482         0.002247      0.000433      0.000692
      1.05132     -1.45253     10.26640        -0.000989     -0.000943     -0.002667
      2.27516      0.29927      4.56691         0.000812     -0.000688      0.002311
      2.76286      0.49999     10.66730        -0.000631     -0.003709     -0.000278
      0.12597      0.32425      5.86490         0.002090      0.000416      0.001235
      5.34808      0.48073      9.39704         0.001960     -0.002521     -0.000376
      0.58978     -1.64689      4.23870        -0.001893      0.003789      0.000792
      1.55249     -1.92203      0.03993         0.004525      0.002614      0.001054
      5.68268      0.77127     15.73810        -0.004103     -0.002179     -0.001037
      3.88344      0.37532      6.92405         0.000943      0.001223     -0.002271
      2.86947     -1.71060      2.72433         0.001008      0.003654      0.001100
      0.01424     -1.29835     14.06366        -0.002268      0.001515      0.000421
      4.74746      0.25205      3.21749         0.000710      0.000053      0.002303
      6.34151      0.32080      5.53970        -0.001653     -0.000253      0.000891
      3.49748      0.15199      0.78533         0.002079     -0.004009      0.002858
      0.96399      0.19552      2.24298         0.001015      0.001585      0.000332
      4.33871     -1.63107      5.07106         0.000673      0.000109     -0.002560
      1.36544      0.45317      8.42733         0.000102     -0.000501     -0.001152
      1.86591      0.68783     14.57737        -0.000959     -0.004015     -0.003019
      0.46244      0.53090     12.08172         0.000131      0.000122      0.000204
      5.39282     -1.82369      1.25711        -0.000689      0.009450      0.000724
      7.24133      0.16212      1.70623         0.000636     -0.001423      0.000558
      3.75054     -1.28616     14.91681        -0.000001      0.001560      0.001710
      5.79529     -1.54036      7.48830         0.000137      0.003082     -0.001452
      6.25365     -1.31616     13.55408        -0.001157     -0.001168     -0.000499
      3.35874     -1.48349      8.87433        -0.000758     -0.001730     -0.002621
      7.64579      0.43054      7.95014         0.000043      0.000299     -0.000208
      4.31288      0.57794     13.05917         0.000297      0.000372      0.001727
      1.97231     -1.60469      6.44072        -0.001893      0.001674      0.000927
      6.75070     -1.67847      3.65400        -0.001631     -0.000410      0.000146
      4.81199     -1.43764     11.18829        -0.000906     -0.004065     -0.001026
      2.42057     -1.39562     12.52494        -0.001630      0.000539      0.000595
      7.66642     -1.11832     16.23224         0.000720     -0.002023      0.001607
 -----------------------------------------------------------------------------------
    total drift:                                0.002843     -0.001522     -0.001078
```

The table follows the longest of each kind of bond that the unstrained crystal has, which are the contacts within 1.2 times an atom's nearest distance and under 1 Å longer than the sum of the covalent radii. Together, the steps are:

| strain (%) | stress (GPa) | energy (meV/atom) | volume (Å³/atom) | space group | cell's moment (μB) | largest atom's moment (μB) | longest Gd–Pt (Å) | longest Pt–Pt (Å) | longest Pt–Tc (Å) | longest Tc–Tc (Å) |
| --- | --- | --- | --- | --- | --- | --- | --- | --- | --- | --- |
| 0.00 | 0.000 | 0.00 | 15.430 | Cm | 14.12 | 7.02 | 3.027 | 3.292 | 2.914 | 2.902 |
| 5.34 | 5.611 | 15.58 | 15.514 | P1 | 14.12 | 7.02 | 3.136 | 3.478 | 2.989 | 2.894 |

In the relaxed steps the other five stresses stay within 0.019 GPa of the unstrained cell's. The first step's rise in stress over its strain is 105.1 GPa, where the elastic tensor, calculated separately, gives 120.5 for a very small one. The work of a step is the mean of stress times volume at its two ends, times its logarithmic strain, summed over the components. Up to step 1 that comes to 14.4 meV per atom, against a rise in energy of 15.6.

The stress was at its highest in the last relaxed step, and the next step did not finish, so that stress, 5.61 GPa at a strain of 5.3%, is only a lower bound on this path's strength.

### All the loads

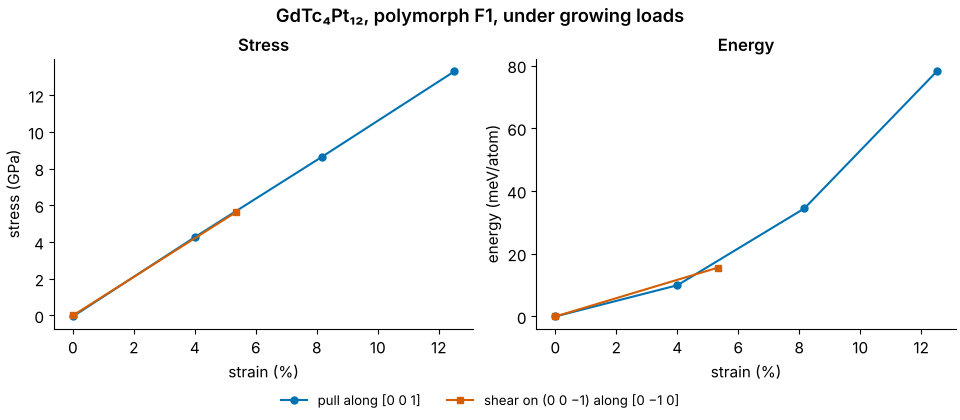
The stress (left) and the energy (right) of polymorph F1 along each load, with the other strains and the atoms relaxed at every step. A curve that ends without a peak gives only a lower bound on its strength.

These strengths are for a perfect crystal at 0 K, with its symmetry kept, and along these loads alone. The weakest direction may be another, and vibrations and flaws would lower them all. Their ranges come from the steps' size alone, and leave out the k-mesh and the functional's error.
